# Growing a film: the amorphous limit and substrates: Na5Zn3CuSi3Se3Cl18, polymorph F1

The nominal charges in Na5Zn3CuSi3Se3Cl18 are Na +1, Zn +2, Cu +1, Si +4, Se -2 and Cl -1.

Five copies of S1, of 99 atoms each, were melted in the learned potential at 1600 K, which is superheated and no melting point, and held there for 8 ps. Each liquid was relaxed as it stood, and also cooled from 1200 to 320 K at 27.5 K/ps and then relaxed.

To melt it, the crystal was expanded and heated in steps. The slowest element's mean square displacement in each step, as the median of the five, and then in each held liquid over its second half:
```
1200 K  2.45 Å²
1600 K  4.60 Å²
in the liquids: 8.3 7.0 6.2 7.7 8.4 Å²
```

Energies in meV/atom at 0 K. Strongest Bragg peak (S1 has 0.39; above 0.5 not counted as a glass, a test that a recrystallised sample would pass here). Share of the nominal anions bonded to another one.
```
melt  quench   E - E(S1)  V/V(S1)  Bragg peak  paired anions
   1  at once      +43.8     1.09        0.20           0.00
   2  at once      +41.5     1.08        0.21           0.00
   3  at once      +48.8     1.11        0.22           0.00
   4  at once      +45.8     1.10        0.18           0.00
   5  at once      +46.8     1.12        0.21           0.00
   1  cooled       +29.5     1.15        0.16           0.00
   2  cooled       +21.5     1.11        0.19           0.00
   3  cooled       +30.5     1.10        0.17           0.00
   4  cooled       +26.7     1.13        0.21           0.00
   5  cooled       +25.3     1.12        0.18           0.00
at once: 5 glasses, lowest +41.5, mean +45.3, standard deviation 2.8
cooled: 5 glasses, lowest +21.5, mean +26.7, standard deviation 3.6
```

The samples are small and were cooled in picoseconds, so a real amorphous film would lie lower, and the limit is an upper bound. The standard deviation is between melts, and leaves out the error of the potential. Only lattices were compared, with nothing calculated of the interface or of reactions at it. Matches in large cells often arise by chance.

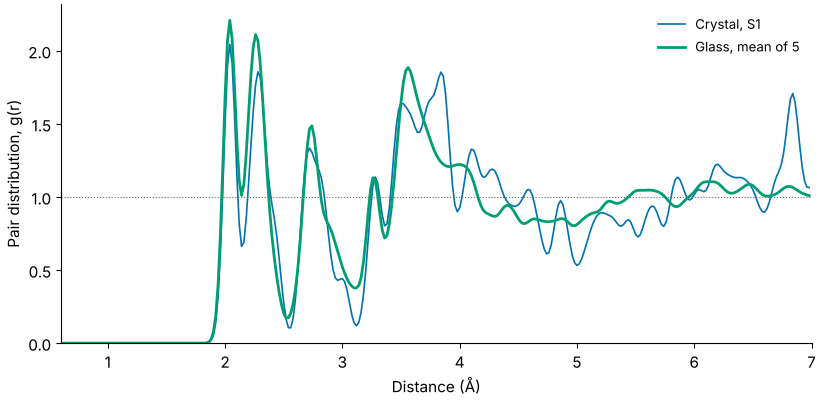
The pair distribution of all atoms in S1 and in the cooled glasses, broadened by 0.05 Å.

Each close polymorph's matches follow. Planes are indexed in the conventional cell on the first line, and a positive strain stretches the film.

```
F1: P1, a b c 6.811 9.543 13.345, angles 95.3 102.2 97.7, from DFT, at this ordering's positions with shared sites taken as one
substrate  face        film plane  cells, film:substrate  area (Å²)  film's strains (%)
MgO        (0 0 1)     (0 0 1)                       1:7       61.3  -1.84 -2.97
KTaO3      (1 1 0)     (0 1 0)                       1:4       89.7  +2.76 -1.75
Cu         (1 1 1)     (0 1 -1)                     1:18       98.8  -1.39 -2.76
substrates that match: 3 of 29
```

```
F3: P1, a b c 6.493 11.620 11.664, angles 93.5 97.6 97.6, from DFT, at this ordering's positions with shared sites taken as one
substrate  face        film plane  cells, film:substrate  area (Å²)  film's strains (%)
ZnO        (0 0 0 1)   (0 1 1)                      1:12      108.5  -0.48 -0.99
substrates that match: 1 of 29
```

```
S13: P1, a b c 9.444 10.176 10.505, angles 67.5 83.9 64.6, from DFT
substrate  face        film plane  cells, film:substrate  area (Å²)  film's strains (%)
Si         (1 1 0)     (0 1 1)                       1:5      104.4  +0.87 -0.53
CaF2       (1 1 0)     (0 1 1)                       1:5      103.6  +0.46 -0.93
GaP        (1 1 0)     (0 1 1)                       1:5      104.6  +0.95 -0.45
SrTiO3     (1 1 0)     (0 1 1)                       1:5      107.4  +2.29 +0.87
AlN        (0 0 0 1)   (0 1 1)                      1:12      100.0  -1.28 -2.70
InP        (0 0 1)     (0 1 1)                       1:6      104.0  +2.69 -2.73
substrates that match: 9 of 29, the first 6 shown
```

```
S5: P1, a b c 6.581 11.587 11.635, angles 91.3 96.5 99.7, from DFT
substrate  face        film plane  cells, film:substrate  area (Å²)  film's strains (%)
Cu         (1 1 1)     (0 1 1)                      1:20      109.8  +1.61 -1.01
TiO2       (0 0 1)     (0 1 -1)                      1:5      105.0  +1.86 -1.52
MgF2       (0 0 1)     (0 1 -1)                      1:5      105.6  +2.13 -1.25
CdTe       (0 0 1)     (0 1 -1)                      1:5      106.4  +2.53 -0.87
ZnO        (0 0 0 1)   (0 1 1)                      1:12      108.5  +2.13 -2.70
KBr        (0 0 1)     (0 1 -1)                      1:5      106.8  +2.74 -0.67
substrates that match: 6 of 29
```

```
S20: P1, a b c 6.572 10.818 12.609, angles 96.0 104.3 90.9, from DFT
substrate  face        film plane  cells, film:substrate  area (Å²)  film's strains (%)
CaF2       (1 1 1)     (0 1 1)                       1:9      114.2  +1.58 -0.55
Si         (1 1 1)     (0 1 1)                       1:9      115.1  +1.99 -0.15
GaP        (1 1 1)     (0 1 1)                       1:9      115.3  +2.08 -0.06
Cu         (1 1 1)     (0 1 1)                      1:21      115.3  +2.08 -0.06
substrates that match: 4 of 29
```

```
F2: P1, a b c 6.548 11.493 11.888, angles 89.9 75.8 85.3, from DFT, at this ordering's positions with shared sites taken as one
substrate  face        film plane  cells, film:substrate  area (Å²)  film's strains (%)
TiO2       (0 0 1)     (0 1 -1)                      1:5      105.0  +1.87 -2.13
MgF2       (0 0 1)     (0 1 -1)                      1:5      105.6  +2.14 -1.87
CdTe       (0 0 1)     (0 1 -1)                      1:5      106.4  +2.53 -1.49
KBr        (0 0 1)     (0 1 -1)                      1:5      106.8  +2.74 -1.29
GaP        (1 1 0)     (0 1 -1)                      1:5      104.6  +2.30 -2.93
substrates that match: 5 of 29
```

```
S7: P1, a b c 6.434 11.753 11.864, angles 84.8 85.4 77.6, from DFT
substrate  face        film plane  cells, film:substrate  area (Å²)  film's strains (%)
LiF        (0 0 1)     (0 0 1)                       1:9       71.2  -1.34 -2.33
ZnO        (0 0 0 1)   (0 1 -1)                     1:12      108.5  +0.64 -2.02
substrates that match: 2 of 29
```

```
S10: P1, a b c 6.719 10.006 12.812, angles 96.7 99.4 92.4, from DFT
substrate  face        film plane  cells, film:substrate  area (Å²)  film's strains (%)
SrTiO3     (1 1 0)     (0 1 0)                       1:4       85.9  +1.19 -0.05
GaP        (1 1 0)     (0 1 0)                       1:4       83.7  -0.13 -1.36
Si         (1 1 0)     (0 1 0)                       1:4       83.5  -0.22 -1.44
CaF2       (1 1 0)     (0 1 0)                       1:4       82.9  -0.62 -1.83
Cu         (1 1 1)     (0 1 0)                      1:15       82.4  -0.12 -2.93
MgO        (0 0 1)     (0 1 1)                      1:13      113.9  +1.13 -1.80
substrates that match: 6 of 29
```

```
S11: P1, a b c 6.724 9.931 12.792, angles 95.7 99.0 94.2, from DFT
substrate  face        film plane  cells, film:substrate  area (Å²)  film's strains (%)
SrTiO3     (1 1 0)     (0 1 0)                       1:4       85.9  +1.57 -0.44
GaP        (1 1 0)     (0 1 0)                       1:4       83.7  +0.24 -1.75
Si         (1 1 0)     (0 1 0)                       1:4       83.5  +0.16 -1.83
CaF2       (1 1 0)     (0 1 0)                       1:4       82.9  -0.24 -2.22
Cu         (1 1 1)     (0 1 -1)                     1:18       98.8  -0.73 -2.27
MgO        (0 0 1)     (0 1 1)                      1:13      113.9  +1.79 -1.57
substrates that match: 6 of 29
```

```
S16: P1, a b c 7.048 11.311 11.989, angles 111.4 97.4 95.3, from DFT
substrate  face        film plane  cells, film:substrate  area (Å²)  film's strains (%)
KTaO3      (1 1 0)     (0 1 -1)                      1:4       89.7  +1.17 -2.37
Ge         (1 1 0)     (0 1 -1)                      1:4       90.4  +1.58 -1.97
GaAs       (1 1 0)     (0 1 -1)                      1:4       90.3  +1.49 -2.05
substrates that match: 3 of 29
```

```
S4: P1, a b c 7.121 11.479 11.671, angles 111.3 94.9 96.9, from DFT
substrate  face        film plane  cells, film:substrate  area (Å²)  film's strains (%)
Ge         (1 1 0)     (0 1 -1)                      1:4       90.4  +1.69 -2.75
GaAs       (1 1 0)     (0 1 -1)                      1:4       90.3  +1.60 -2.84
substrates that match: 2 of 29
```

Those substrates' conventional cells, in Å, as relaxed in r²SCAN+rVV10:
```
MgO      Fm-3m     4.187 4.187 4.187
KTaO3    Pm-3m     3.982 3.982 3.982
Cu       Fm-3m     3.561 3.561 3.561
ZnO      P6_3mc    3.231 3.231 5.201
Si       Fd-3m     5.434 5.434 5.434
CaF2     Fm-3m     5.413 5.413 5.413
GaP      F-43m     5.439 5.439 5.439
SrTiO3   Pm-3m     3.897 3.897 3.897
AlN      P6_3mc    3.101 3.101 4.969
InP      F-43m     5.887 5.887 5.887
TiO2     P4_2/mnm  4.583 4.583 2.951
MgF2     P4_2/mnm  4.595 4.595 3.030
CdTe     F-43m     6.523 6.523 6.523
KBr      Fm-3m     6.537 6.537 6.537
LiF      Fm-3m     3.977 3.977 3.977
Ge       Fd-3m     5.654 5.654 5.654
GaAs     F-43m     5.649 5.649 5.649
```
